# Polymorphs under pressure: NaLi6Cr8CuO28, polymorph S64

DFT here is VASP in r²SCAN+rVV10.

The nominal charges in NaLi6Cr8CuO28 are Na +1, Li +1, Cr +6, Cu +1 and O -2.

## The polymorphs of NaLi6Cr8CuO28 under pressure

Pressure favours the denser polymorph, since its free energy rises at a rate equal to its volume. All are counted from S64, which has the lowest free energy at 300 K among those calculated in DFT, though it need not have the lowest static energy. To first order, one that lies ΔF above it and differs in volume by ΔV overtakes it at P = −ΔF/ΔV, where one GPa times one Å³ is 6.2415 meV. The static energy ΔE gives a second estimate, without vibrations or the orderings' entropy.

No new runs are needed for this. A static energy is that of the polymorph's lowest state, as it was relaxed for the ranking in r²SCAN+rVV10, with no spin–orbit coupling, and a volume is the mean over its states by their shares at 300 K. The free energies are those of the polymorphs' ranking, which adds the learned potential's harmonic vibrations and the orderings' entropy to DFT's energies. A relaxation settles a volume only roughly, so a ΔV within a chosen 0.5%, here 0.064 Å³/atom, is taken to leave the crossing unresolved.

| polymorph | volume (Å³/atom) | ΔV (Å³/atom) | ΔF at 300 K (meV/atom) | static ΔE (meV/atom) | crossing at 300 K (GPa) | static crossing (GPa) |
| --- | --- | --- | --- | --- | --- | --- |
| S64 | 12.800 | 0.000 | 0.00 | 0.00 | — | — |
| F1 | 12.240 | -0.560 | +0.76 | +1.84 | 0.22 | 0.53 |
| S39 | 12.179 | -0.621 | +1.08 | +0.46 | 0.28 | 0.12 |
| S38 | 12.231 | -0.569 | +1.30 | +1.21 | 0.37 | 0.34 |
| F3 | 12.364 | -0.436 | +1.85 | +1.74 | 0.68 | 0.64 |
| F2 | 12.086 | -0.714 | +2.51 | +1.07 | 0.56 | 0.24 |
| S18 | 12.062 | -0.738 | +3.03 | +1.00 | 0.66 | 0.22 |
| S22 | 12.481 | -0.319 | +3.53 | +3.12 | 1.77 | 1.57 |
| S34 | 12.245 | -0.555 | +3.61 | +2.87 | 1.04 | 0.83 |
| S17 | 12.167 | -0.633 | +4.33 | +2.58 | 1.10 | 0.65 |
| S53 | 12.640 | -0.160 | +5.44 | +4.79 | 5.45 | 4.80 |
| S151 | 11.399 | -1.401 | +7.95 | +4.27 | 0.91 | 0.49 |
| S770 | 13.665 | +0.865 | +18.83 | +16.76 | none | none |
| S662 | 13.212 | +0.412 | +30.23 | +29.01 | none | none |

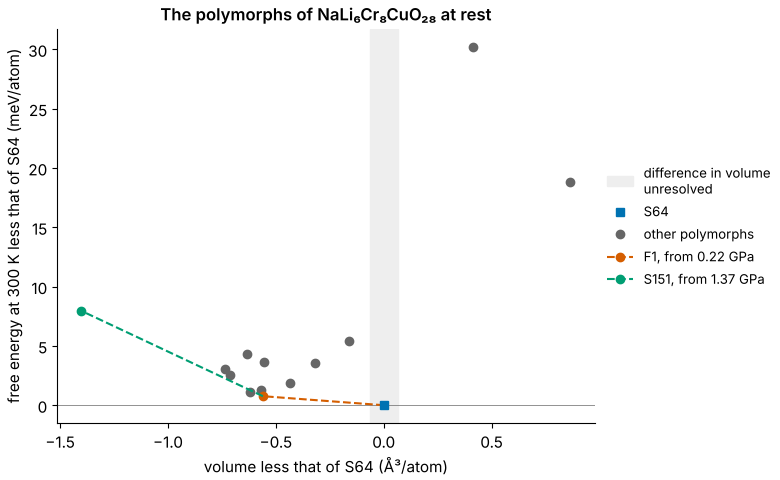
Each polymorph's free energy at 300 K against its static volume, both counted from those of S64. Pressure favours the points to the left. A dashed line leads to each polymorph that takes over, and its steepness is proportional to the pressure at which it does.

First order neglects that two polymorphs may compress differently, so it holds only at a pressure that is small beside the bulk modulus. That of S64, as Reuss's bound from its elastic tensor, is 31.3 GPa, and the order is followed to a fifth of it, 6.3 GPa. At 300 K, F1 takes over from S64 at 0.76/(0.560 × 6.2415) = 0.22 GPa. Moving their difference in volume by 0.064 either way makes that 0.20 to 0.25 GPa, and each meV per atom of error in their free energies moves it by 0.29 GPa. At 300 K, S151 takes over from F1 at 7.19/(0.841 × 6.2415) = 1.37 GPa. Moving their difference in volume by 0.064 either way makes that 1.27 to 1.48 GPa, and each meV per atom of error in their free energies moves it by 0.19 GPa. Allowing for a volume that is up to 0.064 Å³/atom smaller than calculated, S39, S38 and F2 might overtake F1 below 1.37 GPa.

### How far to trust it

The thermal terms are the learned potential's and harmonic, which is poor for a polymorph with soft modes, and nothing here measures their error. The volumes are static ones at rest, so thermal expansion is left out. Only polymorphs that were calculated in DFT are compared, so a denser one that is high at rest would be missed, and so would decomposition into other compounds.
